# Local structure and the atoms' vibrations: Co3Mo5F26, polymorph F1

The nominal charges in Co3Mo5F26 are Co +2, Mo +4 and F -1.

The phonons here are calculated in the learned interatomic potential that was used for the structure search.

Total scattering and X-ray absorption fine structure see distances between atoms, blurred by vibration. Neighbours tend to move together, so the blur is less than their separate motions would give. For two atoms joined by the unit vector d, the mean square relative displacement is σ² = d·U₁·d + d·U₂·d − 2⟨(d·u₁)(d·u₂)⟩, where U is an atom's own mean square displacement and the last term is summed over all the phonons with their phases.

Polymorph F1's values are those of ordering F1-1 (P-1, 34 atoms) alone. It stands for 100% of the weight at 300 K, which is its own and that of any other orderings that weren't calculated and are assigned to it. It is periodic, so disorder among the sites isn't included.

## Polymorph F1

The phonons are the learned potential's, from a supercell of 2890 atoms and a mesh of 12×8×6 wave vectors. Distances are those of its static structure, with no thermal expansion.

### Near contacts

Each row is a set of contacts that symmetry makes equal, in the first shell of its two elements. Two elements are listed if their shortest distance is within 1.25 times the larger of their nearest-neighbour distances. A shell ends at the widest gap in their distances that begins within 1.35 times the shortest. σ² is in Å². The last column is the share of the two atoms' separate motion at 300 K that their moving together removes.

| Pair | Length (Å) | In the primitive cell | σ² at 20 K | σ² at 100 K | σ² at 200 K | σ² at 300 K | σ² at 450 K | σ² at 600 K | Correlation |
| --- | --- | --- | --- | --- | --- | --- | --- | --- | --- |
| Co–F | 1.962 | 2 | 0.0028 | 0.0029 | 0.0033 | 0.0040 | 0.0054 | 0.0068 | 77% |
| Co–F | 1.984 | 2 | 0.0029 | 0.0030 | 0.0036 | 0.0044 | 0.0059 | 0.0075 | 76% |
| Co–F | 1.991 | 2 | 0.0029 | 0.0030 | 0.0036 | 0.0045 | 0.0060 | 0.0077 | 73% |
| Co–F | 2.028 | 2 | 0.0032 | 0.0034 | 0.0043 | 0.0054 | 0.0074 | 0.0096 | 72% |
| Co–F | 2.030 | 2 | 0.0032 | 0.0034 | 0.0042 | 0.0053 | 0.0073 | 0.0094 | 73% |
| Co–F | 2.035 | 2 | 0.0033 | 0.0035 | 0.0044 | 0.0057 | 0.0078 | 0.0101 | 69% |
| Co–F | 2.036 | 2 | 0.0032 | 0.0035 | 0.0044 | 0.0057 | 0.0078 | 0.0101 | 69% |
| Co–F | 2.057 | 2 | 0.0034 | 0.0037 | 0.0047 | 0.0061 | 0.0085 | 0.0110 | 66% |
| Co–F | 2.100 | 2 | 0.0038 | 0.0042 | 0.0056 | 0.0074 | 0.0104 | 0.0135 | 64% |
| Mo–F | 1.825 | 2 | 0.0015 | 0.0015 | 0.0015 | 0.0016 | 0.0019 | 0.0023 | 93% |
| Mo–F | 1.849 | 2 | 0.0016 | 0.0016 | 0.0016 | 0.0017 | 0.0020 | 0.0024 | 91% |
| Mo–F | 1.893 | 2 | 0.0018 | 0.0018 | 0.0018 | 0.0020 | 0.0025 | 0.0030 | 90% |
| Mo–F | 1.927 | 2 | 0.0019 | 0.0019 | 0.0020 | 0.0022 | 0.0028 | 0.0034 | 85% |
| Mo–F | 1.929 | 2 | 0.0019 | 0.0019 | 0.0020 | 0.0023 | 0.0028 | 0.0034 | 87% |
| Mo–F | 1.936 | 2 | 0.0019 | 0.0020 | 0.0021 | 0.0023 | 0.0029 | 0.0036 | 86% |
| Mo–F | 1.940 | 2 | 0.0020 | 0.0020 | 0.0021 | 0.0024 | 0.0029 | 0.0036 | 86% |
| Mo–F | 1.962 | 2 | 0.0020 | 0.0020 | 0.0022 | 0.0025 | 0.0031 | 0.0038 | 87% |
| Mo–F | 1.973 | 2 | 0.0019 | 0.0020 | 0.0021 | 0.0023 | 0.0029 | 0.0035 | 84% |
| Mo–F | 1.979 | 2 | 0.0020 | 0.0020 | 0.0021 | 0.0024 | 0.0030 | 0.0037 | 83% |
| Mo–F | 1.996 | 2 | 0.0021 | 0.0021 | 0.0022 | 0.0025 | 0.0032 | 0.0040 | 83% |
| Mo–F | 2.020 | 2 | 0.0024 | 0.0025 | 0.0028 | 0.0034 | 0.0044 | 0.0056 | 82% |
| Mo–F | 2.028 | 2 | 0.0021 | 0.0021 | 0.0024 | 0.0027 | 0.0035 | 0.0044 | 79% |
| Mo–F | 2.062 | 2 | 0.0022 | 0.0023 | 0.0026 | 0.0030 | 0.0040 | 0.0050 | 77% |
| Mo–F | 2.063 | 2 | 0.0025 | 0.0027 | 0.0031 | 0.0038 | 0.0051 | 0.0064 | 84% |

Where a shell is narrow, a measurement sees its thermal σ² and the static variance of its lengths added together. By kind, and split at any gap of over 0.2 Å, these are:

| Pair | Contacts in the primitive cell | Mean length (Å) | Static variance (Å²) | Thermal σ² at 20 K (Å²) | At 300 K | Range of lengths (Å) | Range of σ² at 300 K |
| --- | --- | --- | --- | --- | --- | --- | --- |
| Co–F | 18 | 2.025 | 0.0015 | 0.0032 | 0.0054 | 1.962 to 2.100 | 0.0040 to 0.0074 |
| Mo–F | 30 | 1.959 | 0.0046 | 0.0020 | 0.0025 | 1.825 to 2.063 | 0.0016 to 0.0038 |

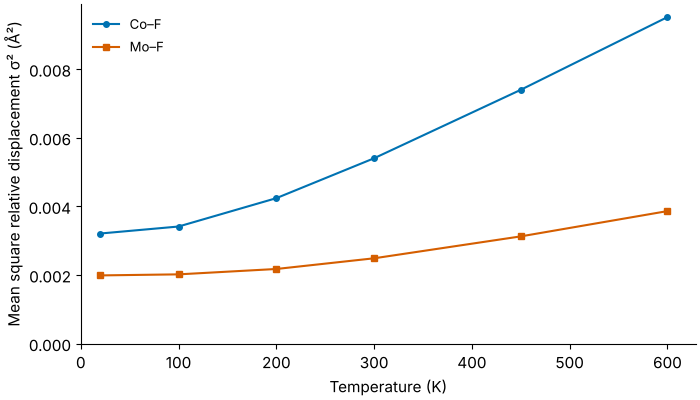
The mean σ² of each kind of near contact in F1. A stiff bond has a small value that rises slowly.

### Pair distribution

Every pair within 13.5 Å adds a Gaussian of variance σ² at its distance. With ρᵢⱼ(r) the pairs of two elements per Å and per atom, each counted from both of its atoms, ρ the atoms per Å³ and w an element's weight, G(r) = Σ wᵢ·wⱼ·ρᵢⱼ(r)/(⟨w⟩²·r) − 4πr·ρ. Here ρ = 1/13.210. For X-rays w is taken as the atomic number, and for neutrons it is the natural element's scattering length in pymatgen's table. At 300 K, in 1/Å²:

| r (Å) | X-rays | neutrons |
| --- | --- | --- |
| 1.20 | −1.14 | −1.14 |
| 1.30 | −1.24 | −1.24 |
| 1.40 | −1.33 | −1.33 |
| 1.50 | −1.43 | −1.43 |
| 1.60 | −1.52 | −1.52 |
| 1.70 | −1.61 | −1.61 |
| 1.80 | −0.14 | −0.49 |
| 1.90 | 4.26 | 2.64 |
| 2.00 | 6.47 | 3.80 |
| 2.10 | 1.17 | −0.02 |
| 2.20 | −1.73 | −1.89 |
| 2.30 | −2.13 | −2.08 |
| 2.40 | −2.18 | −1.96 |
| 2.50 | −2.10 | −1.51 |
| 2.60 | −1.60 | 0.22 |
| 2.70 | −0.77 | 2.95 |
| 2.80 | −0.44 | 4.15 |
| 2.90 | −0.92 | 2.83 |
| 3.00 | −1.57 | 0.86 |
| 3.10 | −1.95 | −0.42 |
| 3.20 | −1.98 | −1.00 |
| 3.30 | −1.28 | −1.24 |
| 3.40 | −2.05 | −1.78 |
| 3.50 | −1.71 | −1.88 |
| 3.60 | 0.88 | −1.28 |
| 3.70 | 5.09 | −0.29 |
| 3.80 | 4.83 | 0.45 |
| 3.90 | 1.09 | 0.15 |
| 4.00 | −0.33 | −0.25 |
| 4.10 | −0.31 | −0.71 |
| 4.20 | −2.13 | −1.56 |
| 4.30 | −2.20 | −1.65 |
| 4.40 | −1.14 | −1.00 |
| 4.50 | 0.26 | 0.08 |
| 4.60 | 1.30 | 1.10 |
| 4.70 | 1.69 | 1.71 |
| 4.80 | 1.31 | 1.72 |
| 4.90 | 0.67 | 1.39 |
| 5.00 | 1.29 | 1.34 |
| 5.10 | 2.57 | 1.50 |
| 5.20 | 1.92 | 1.22 |
| 5.30 | 0.51 | 0.82 |
| 5.40 | 0.71 | 0.94 |
| 5.50 | 1.26 | 1.22 |
| 5.60 | 0.79 | 0.94 |
| 5.70 | −0.33 | 0.00 |
| 5.80 | −1.17 | −1.11 |
| 5.90 | −1.36 | −1.71 |
| 6.00 | −1.05 | −1.50 |
| 6.10 | −0.71 | −1.20 |
| 6.20 | −0.21 | −1.18 |
| 6.30 | 0.46 | −1.12 |
| 6.40 | 0.06 | −1.18 |
| 6.50 | −1.10 | −1.11 |
| 6.60 | −1.71 | −0.75 |
| 6.70 | −1.67 | −0.46 |
| 6.80 | −1.58 | −0.49 |
| 6.90 | −1.74 | −0.62 |
| 7.00 | −1.72 | −0.36 |
| 7.10 | −1.05 | 0.44 |
| 7.20 | −0.16 | 1.22 |
| 7.30 | 0.60 | 1.70 |
| 7.40 | 1.37 | 2.11 |
| 7.50 | 2.09 | 2.36 |
| 7.60 | 1.25 | 1.89 |
| 7.70 | −0.62 | 0.85 |
| 7.80 | −1.87 | −0.17 |
| 7.90 | −1.82 | −0.79 |
| 8.00 | −0.41 | −0.87 |

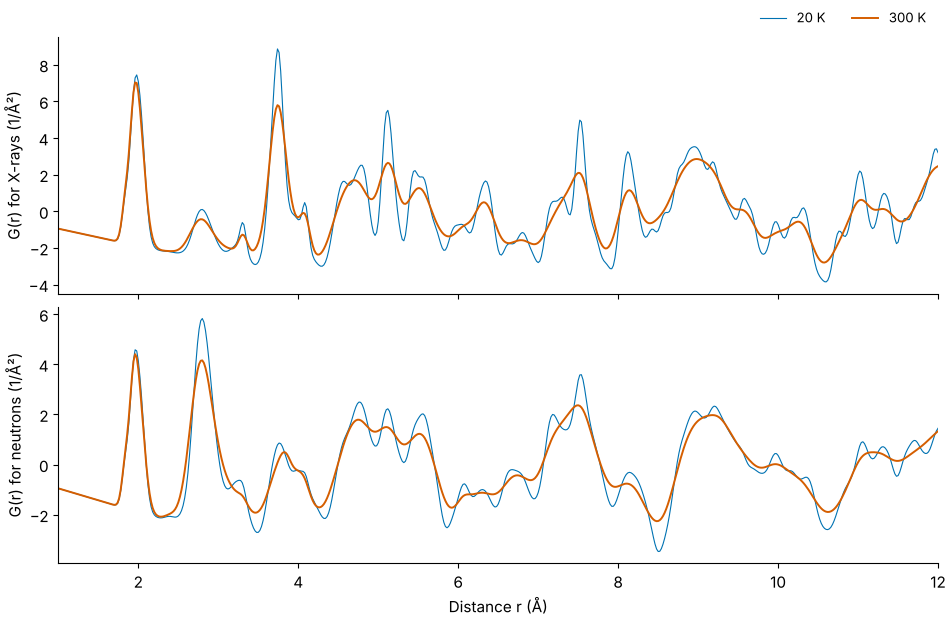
The reduced pair distribution function of F1 at 20 and 300 K, weighted for X-rays and for neutrons. The peaks' widths come from harmonic vibration alone, with no instrument's blur.

### Kinetic energies and isotopes

An atom's kinetic energy K is half of its share of every mode's energy, and its mean force constant is its mass times its mean square angular frequency. K exceeds the classical 3kT/2 by an amount that, when hot, goes as the force constant over the mass, so among one element's sites the stiffest draws the heavy isotopes most. Modes too soft to count elsewhere are given their classical energy here. For a nominal isotope one unit heavier than the element's mean mass m, whether or not it has one, ln β = (K/kT − 3/2)/(m + 1), to first order in the mass. For the first site below at 300 K that is (47.730/25.852 − 1.5)/(19.00 + 1) = 17.32×10⁻³. Between two phases at equilibrium the difference of their 1000 ln β is the vibrational part of the fractionation, per thousand. In the heaviest elements the nucleus's size matters more.

| Element | Atoms | Nearest neighbour (Å) | K at 20 K (meV) | K at 300 K | K at 600 K | Force constant (N/m) | 1000 ln β at 300 K | At 600 K |
| --- | --- | --- | --- | --- | --- | --- | --- | --- |
| F | 2 | 1.893 | 28.665 | 47.730 | 82.378 | 149 | 17.32 | 4.66 |
| F | 2 | 1.849 | 28.531 | 48.581 | 82.940 | 168 | 18.96 | 5.21 |
| F | 2 | 1.973 | 29.892 | 47.925 | 82.434 | 150 | 17.69 | 4.72 |
| F | 2 | 2.028 | 27.096 | 46.891 | 81.894 | 134 | 15.69 | 4.20 |
| F | 2 | 1.936 | 28.993 | 47.512 | 82.213 | 144 | 16.89 | 4.50 |
| F | 2 | 1.962 | 28.784 | 47.307 | 82.087 | 140 | 16.50 | 4.38 |
| F | 2 | 1.979 | 28.804 | 47.382 | 82.138 | 141 | 16.64 | 4.43 |
| F | 2 | 1.962 | 28.210 | 47.022 | 81.932 | 135 | 15.95 | 4.23 |
| F | 2 | 1.927 | 28.552 | 47.437 | 82.185 | 143 | 16.75 | 4.48 |
| F | 2 | 2.020 | 31.602 | 48.372 | 82.619 | 156 | 18.56 | 4.90 |
| F | 2 | 1.940 | 28.349 | 47.277 | 82.090 | 140 | 16.44 | 4.38 |
| F | 2 | 1.825 | 30.162 | 49.470 | 83.466 | 185 | 20.68 | 5.72 |
| F | 2 | 1.929 | 29.232 | 47.690 | 82.317 | 147 | 17.24 | 4.60 |
| Co | 2 | 1.962 | 20.177 | 42.939 | 79.697 | 202 | 2.69 | 0.69 |
| Co | 1 | 1.991 | 20.191 | 42.869 | 79.656 | 198 | 2.64 | 0.68 |
| Mo | 2 | 1.849 | 24.721 | 46.135 | 81.499 | 616 | 2.94 | 0.79 |
| Mo | 1 | 1.927 | 24.988 | 46.219 | 81.530 | 620 | 2.97 | 0.79 |
| Mo | 2 | 1.825 | 24.169 | 46.110 | 81.511 | 619 | 2.93 | 0.79 |

## Limits

As a test, six supercells were drawn from the harmonic phonons' own distribution of displacements, with zero-point motion. This is the rms force that the harmonic constants miss in them, as a share of the whole, at the first of 100, 300 and 600 K where it passes 40%. The test's supercell is smaller than the phonons', and has harmonic constants of its own. A large share need not shift an element's mean frequency much.

| T (K) | All atoms of F1 | F | Co | Mo |
| --- | --- | --- | --- | --- |
| 600 | 38% | 41% | 42% | 34% |

The motion is harmonic, so the peaks are symmetric. These values have no error bar of their own. The potential has no spins, so magnetic order, its heat capacity and its coupling to the lattice are left out. For Co in F1 42% of the rms force isn't harmonic at 600 K, so that element's motion is rough from there. No separate long-range electric term is added to the phonons, so the splitting of longitudinal from transverse optical modes is missing at Γ and rough near it.
